# Inelastic neutron scattering: Os5Pd3, polymorph S1

Os5Pd3 is treated as an alloy, with no charges.

The phonons here are calculated in the learned interatomic potential that was used for the structure search.

A neutron that creates a phonon loses that phonon's energy, so the scattering at each momentum transfer Q maps the spectrum. For one mode of angular frequency ω and eigenvector e, the strength is |Σ b·exp(−Q·U·Q/2)·(Q·e)/√m|²·(n + 1)·ħ/(2ω). Σ runs over the primitive cell's N atoms, b is the natural element's coherent scattering length in pymatgen's table, U the atom's mean square displacement, m its mass and n the mode's occupation. The dynamical matrix is taken at Q with the atoms' positions in its phases, so e already holds the phase factor through which the atoms interfere. S(Q, E) is the sum of the strengths in an energy bin, averaged over the directions of Q, and divided by N and by the bin's width. Modes under 0.1 THz are left out.

## Polymorph S1

The phonons are the learned potential's, from a supercell of 3168 atoms. In each of 40 shells of Q, 0.25 1/Å thick, 100 vectors were drawn at random. The table gives S(Q, E) in thousandths of fm² per meV and atom, averaged over ranges of Q in 1/Å. Empty rows are skipped. Below the optical modes the scattering comes from few of the vectors, and is the least sure. Warming fills the low modes, but its thermal factor also weakens every one-phonon line, so the warm spectrum can lie under the cold one at high energies.

| Energy (meV) | 20 K, Q 0 to 2 | 20 K, Q 2 to 4 | 20 K, Q 4 to 6 | 20 K, Q 6 to 8 | 20 K, Q 8 to 10 | 300 K, Q 2 to 10 |
| --- | --- | --- | --- | --- | --- | --- |
| 0.0 to 0.8 | 0.0 | 0.0 | 0.0 | 0.0 | 0.0 | 0.0 |
| 0.8 to 1.5 | 0.0 | 0.0 | 0.4 | 3.8 | 0.4 | 10.9 |
| 1.5 to 2.3 | 0.1 | 3.7 | 0.1 | 3.6 | 43.6 | 105.6 |
| 2.3 to 3.1 | 0.0 | 1.2 | 1.0 | 6.2 | 14.4 | 39.6 |
| 3.1 to 3.9 | 0.1 | 1.2 | 7.4 | 2.8 | 24.0 | 52.3 |
| 3.9 to 4.6 | 0.0 | 1.7 | 8.2 | 12.0 | 32.4 | 72.5 |
| 4.6 to 5.4 | 0.1 | 6.5 | 8.2 | 7.4 | 47.2 | 82.8 |
| 5.4 to 6.2 | 0.1 | 7.3 | 16.2 | 12.5 | 48.6 | 88.0 |
| 6.2 to 7.0 | 0.1 | 5.4 | 17.6 | 17.8 | 34.1 | 72.6 |
| 7.0 to 7.7 | 0.1 | 6.0 | 17.9 | 23.9 | 60.2 | 94.6 |
| 7.7 to 8.5 | 0.1 | 7.1 | 17.7 | 22.3 | 55.2 | 81.8 |
| 8.5 to 9.3 | 0.2 | 7.6 | 22.4 | 46.5 | 42.8 | 89.6 |
| 9.3 to 10.0 | 0.1 | 7.5 | 26.1 | 53.4 | 68.1 | 108.8 |
| 10.0 to 10.8 | 0.2 | 9.3 | 32.6 | 50.2 | 64.4 | 103.9 |
| 10.8 to 11.6 | 0.2 | 11.4 | 34.3 | 59.5 | 94.8 | 124.0 |
| 11.6 to 12.4 | 0.2 | 14.7 | 37.3 | 53.3 | 103.0 | 123.1 |
| 12.4 to 13.1 | 0.2 | 16.0 | 42.5 | 73.7 | 127.0 | 145.7 |
| 13.1 to 13.9 | 0.3 | 25.8 | 59.6 | 108.8 | 165.2 | 194.5 |
| 13.9 to 14.7 | 0.4 | 28.2 | 71.6 | 127.0 | 208.7 | 227.2 |
| 14.7 to 15.5 | 1.0 | 38.8 | 102.8 | 199.5 | 265.9 | 307.1 |
| 15.5 to 16.2 | 1.0 | 36.7 | 96.2 | 200.7 | 297.3 | 308.6 |
| 16.2 to 17.0 | 1.0 | 38.9 | 108.3 | 220.2 | 307.5 | 320.1 |
| 17.0 to 17.8 | 1.3 | 37.1 | 101.6 | 196.0 | 281.5 | 283.6 |
| 17.8 to 18.5 | 1.3 | 35.9 | 99.0 | 196.5 | 294.1 | 279.5 |
| 18.5 to 19.3 | 1.6 | 30.8 | 92.8 | 178.4 | 250.3 | 241.0 |
| 19.3 to 20.1 | 2.0 | 35.1 | 91.6 | 174.9 | 284.6 | 249.4 |
| 20.1 to 20.9 | 2.5 | 29.4 | 83.5 | 152.0 | 252.2 | 215.3 |
| 20.9 to 21.6 | 3.7 | 30.2 | 89.8 | 152.3 | 263.7 | 218.1 |
| 21.6 to 22.4 | 3.9 | 28.9 | 75.6 | 136.4 | 223.5 | 185.3 |
| 22.4 to 23.2 | 4.6 | 33.8 | 87.3 | 151.2 | 257.6 | 207.2 |
| 23.2 to 23.9 | 5.0 | 24.0 | 67.5 | 124.1 | 208.4 | 162.3 |
| 23.9 to 24.7 | 5.8 | 21.1 | 54.3 | 116.8 | 186.1 | 141.2 |
| 24.7 to 25.5 | 6.4 | 21.4 | 47.7 | 114.7 | 175.7 | 130.9 |
| 25.5 to 26.3 | 8.9 | 25.0 | 66.0 | 130.1 | 225.1 | 159.1 |
| 26.3 to 27.0 | 10.3 | 28.1 | 71.8 | 144.6 | 262.8 | 178.8 |
| 27.0 to 27.8 | 9.8 | 20.5 | 56.5 | 128.3 | 225.8 | 149.6 |
| 27.8 to 28.6 | 2.3 | 4.7 | 12.5 | 22.0 | 53.3 | 30.7 |
| 28.6 to 29.4 | 0.8 | 1.6 | 4.1 | 6.4 | 11.9 | 7.7 |
| 29.4 to 30.1 | 0.2 | 0.4 | 0.8 | 1.4 | 3.2 | 1.8 |

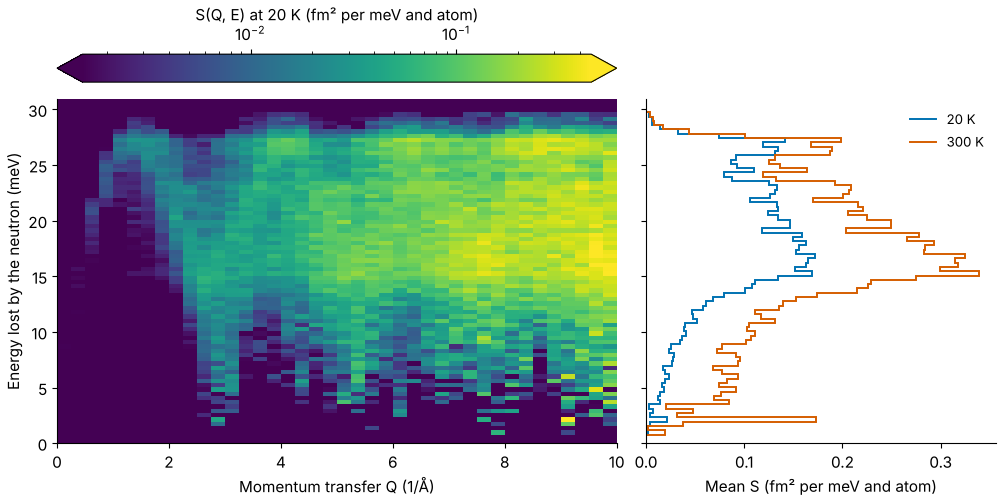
The coherent one-phonon scattering by a powder of S1 at 20 K (left, on a logarithmic scale), and its mean over Q from 2 to 10 1/Å at two temperatures (right). The speckle comes from sampling 100 vectors in each shell of Q.

These are the peaks of the mean spectrum at 20 K. A peak is a bin, 0.39 meV wide, that stands over three combined standard errors above the dip between it and any higher one. The search starts after the first bin that lies wholly above 0.1 THz, and at most the ten highest are listed.

| Energy (meV) | THz | S (fm² per meV and atom) | Standard error of S over ten batches of directions |
| --- | --- | --- | --- |
| 16.8 | 4.06 | 0.1723 | ±0.0064 |
| 19.9 | 4.81 | 0.1470 | ±0.0079 |
| 23.0 | 5.56 | 0.1338 | ±0.0036 |
| 27.2 | 6.58 | 0.1417 | ±0.0059 |

## Limits

The bars cover the sampling alone. Incoherent scattering, absorption, scattering by several phonons and the modes' widths are left out, as is which Q and E an instrument can reach.
